# Thermal conductivity of the lattice: Mg2SbP3O12, polymorph F1

The DFT runs are in VASP (r²SCAN+rVV10).

The nominal charges in Mg2SbP3O12 are Mg +2, Sb +5, P +5 and O -2.

The phonons here are calculated in the learned interatomic potential that was used for the structure search.

Phonons carry heat in two ways. Each mode travels as a particle until it is scattered, which gives κ = Σ c·v·v·τ/V from its heat capacity c, group velocity v and lifetime τ. Where branches lie closer together than their widths, heat also passes between them like a wave. That second part, the coherence, comes from the terms of the Green–Kubo formula that join two different branches at one wave vector, each weighted by a Lorentzian of their difference in frequency with the sum of their widths. It is negligible in simple crystals, but its share grows with temperature, and it can dominate in large or soft cells. Both need the modes' widths, and so the cubic part of the energy.

Polymorph F1's values are those of ordering F2-1 (P-1, 36 atoms) alone. It stands for 100% of the weight at 300 K, which is its own and that of any other orderings that weren't calculated and are assigned to it. It is periodic, so disorder among the sites isn't included.

## Polymorph F1

The structure (36 atoms in the primitive cell) is at rest in the potential, and its harmonic constants come from a supercell of 3456 atoms.

### How anharmonic it is

Six supercells were drawn at each temperature from the harmonic phonons' own distribution of displacements, with zero-point motion and without modes under 0.3 THz. The measure is the rms of the force that the harmonic constants miss, over the rms of the whole force. The test's supercell is smaller than the phonons', and has harmonic constants of its own. Perturbation theory is taken here to be rough where that passes 0.4.

| T (K) | All atoms | O | Mg | P | Sb |
| --- | --- | --- | --- | --- | --- |
| 100 | 0.167 | 0.165 | 0.212 | 0.169 | 0.160 |
| 300 | 0.184 | 0.187 | 0.245 | 0.177 | 0.177 |
| 600 | 0.239 | 0.241 | 0.405 | 0.212 | 0.255 |

### Third-order force constants

Each atom of the primitive cell was moved by ±0.03 Å along each axis, together with each atom within 4.90 Å of it, in a supercell of 180 atoms. That took 59,616 supercells. From the force F on a third atom, Φ = −[F(+,+) − F(+,−) − F(−,+) + F(−,−)]/(4h²), where h is the step. The constants were kept for the 36,282 ordered sets of three atoms, the first in the primitive cell, that all lie within that range of one another. They should not depend on the order of the three, and averaging over the orders changed them by 0.25%. They should also sum to zero over any one atom, since moving the whole crystal costs nothing. The cut-off breaks that rule slightly, and restoring it changed them by 0.49%.

### Widths

A mode decays into two others, or merges with one, at a rate given by the golden rule, and its width is that rate over 2π. The sum runs over a mesh of 150 wave vectors, of which 76 are distinct, with tetrahedra for the conservation of energy. Natural isotopes add a width that doesn't depend on temperature. Widths here are full widths in THz, and a lifetime is τ = 1/(2π × width). These are the optical modes at Γ. The rule fails for a mode that is wider than its frequency, and overstates the isotopes' width in a flat branch. No separate long-range electric term is added to the phonons, so the splitting of longitudinal from transverse optical modes is missing at Γ and rough near it.

| Mode | THz | Width at 100 K | 300 K | 600 K | From isotopes | Lifetime at 300 K (ps) |
| --- | --- | --- | --- | --- | --- | --- |
| 4 | 4.20 | 0.0337 | 0.1807 | 0.3890 | 0.0084 | 0.842 |
| 5 | 4.29 | 0.0049 | 0.0325 | 0.0742 | 0.0004 | 4.83 |
| 6 | 4.44 | 0.0043 | 0.0266 | 0.0596 | 0.0003 | 5.91 |
| 7 | 4.65 | 0.0104 | 0.0571 | 0.1253 | 0.0010 | 2.74 |
| 8 | 4.85 | 0.0193 | 0.0993 | 0.2177 | 0.0014 | 1.58 |
| 9 | 4.87 | 0.0081 | 0.0432 | 0.0948 | 0.0007 | 3.62 |
| 10 | 4.91 | 0.0120 | 0.0675 | 0.1475 | 0.0027 | 2.27 |
| 11 | 4.98 | 0.0046 | 0.0301 | 0.0688 | 0.0004 | 5.22 |
| 12 | 5.08 | 0.0103 | 0.0552 | 0.1207 | 0.0005 | 2.86 |
| 13 | 5.18 | 0.0073 | 0.0461 | 0.1042 | 0.0007 | 3.40 |
| 14 | 5.50 | 0.0076 | 0.0415 | 0.0928 | 0.0013 | 3.71 |
| 15 | 5.52 | 0.0071 | 0.0453 | 0.1024 | 0.0007 | 3.46 |
| 16 | 5.55 | 0.0065 | 0.0404 | 0.0907 | 0.0004 | 3.90 |
| 17 | 5.63 | 0.0083 | 0.0506 | 0.1135 | 0.0026 | 2.99 |
| 18 | 5.90 | 0.0093 | 0.0567 | 0.1271 | 0.0038 | 2.63 |
| 19 | 6.17 | 0.0140 | 0.0698 | 0.1549 | 0.0016 | 2.23 |
| 20 | 6.43 | 0.0211 | 0.1023 | 0.2260 | 0.0021 | 1.52 |
| 21 | 6.55 | 0.0104 | 0.0605 | 0.1378 | 0.0008 | 2.60 |
| 22 | 6.62 | 0.0119 | 0.0686 | 0.1542 | 0.0015 | 2.27 |
| 23 | 6.76 | 0.0119 | 0.0662 | 0.1491 | 0.0004 | 2.39 |
| 24 | 6.90 | 0.0296 | 0.1382 | 0.3063 | 0.0017 | 1.14 |
| 25 | 7.06 | 0.0272 | 0.1200 | 0.2601 | 0.0127 | 1.20 |
| 26 | 7.15 | 0.0414 | 0.1768 | 0.3834 | 0.0052 | 0.874 |
| 27 | 7.27 | 0.0175 | 0.0942 | 0.2126 | 0.0016 | 1.66 |
| 28 | 7.28 | 0.0118 | 0.0644 | 0.1454 | 0.0006 | 2.45 |
| 29 | 7.58 | 0.0134 | 0.0723 | 0.1652 | 0.0006 | 2.18 |
| 30 | 7.85 | 0.0154 | 0.0833 | 0.1871 | 0.0040 | 1.82 |
| 31 | 7.89 | 0.0279 | 0.1046 | 0.2280 | 0.0003 | 1.52 |
| 32 | 8.14 | 0.0247 | 0.1005 | 0.2175 | 0.0006 | 1.57 |
| 33 | 8.42 | 0.0421 | 0.1497 | 0.3167 | 0.0147 | 0.968 |
| 34 | 8.54 | 0.0673 | 0.1992 | 0.4110 | 0.0005 | 0.797 |
| 35 | 8.84 | 0.0303 | 0.1316 | 0.2899 | 0.0009 | 1.20 |
| 36 | 8.94 | 0.0358 | 0.1388 | 0.3026 | 0.0022 | 1.13 |
| 37 | 9.00 | 0.0175 | 0.0758 | 0.1700 | 0.0005 | 2.09 |
| 38 | 9.02 | 0.0277 | 0.1078 | 0.2332 | 0.0014 | 1.46 |
| 39 | 9.34 | 0.0605 | 0.2100 | 0.4429 | 0.0020 | 0.751 |
| 40 | 9.37 | 0.0350 | 0.1248 | 0.2693 | 0.0011 | 1.26 |
| 41 | 9.66 | 0.0386 | 0.1368 | 0.2940 | 0.0021 | 1.15 |
| 42 | 9.89 | 0.0681 | 0.1990 | 0.4115 | 0.0036 | 0.786 |
| 43 | 10.03 | 0.0372 | 0.1349 | 0.2939 | 0.0040 | 1.15 |
| 44 | 10.29 | 0.0380 | 0.1194 | 0.2556 | 0.0013 | 1.32 |
| 45 | 10.34 | 0.0377 | 0.1267 | 0.2768 | 0.0061 | 1.20 |
| 46 | 10.58 | 0.0732 | 0.2057 | 0.4270 | 0.0092 | 0.740 |
| 47 | 10.62 | 0.0309 | 0.0996 | 0.2172 | 0.0014 | 1.58 |
| 48 | 10.85 | 0.0369 | 0.1112 | 0.2356 | 0.0037 | 1.38 |
| 49 | 11.46 | 0.0692 | 0.1895 | 0.3910 | 0.0024 | 0.829 |
| 50 | 11.73 | 0.0818 | 0.2309 | 0.4883 | 0.0024 | 0.682 |
| 51 | 12.06 | 0.0753 | 0.2066 | 0.4284 | 0.0059 | 0.749 |
| 52 | 12.14 | 0.0959 | 0.2609 | 0.5362 | 0.0144 | 0.578 |
| 53 | 12.81 | 0.1053 | 0.2546 | 0.5122 | 0.0000 | 0.625 |
| 54 | 13.50 | 0.0999 | 0.2480 | 0.5078 | 0.0076 | 0.623 |
| 55 | 13.74 | 0.1048 | 0.2197 | 0.4298 | 0.0017 | 0.719 |
| 56 | 13.86 | 0.1191 | 0.2597 | 0.5170 | 0.0049 | 0.602 |
| 57 | 14.00 | 0.1127 | 0.2420 | 0.4771 | 0.0067 | 0.640 |
| 58 | 14.09 | 0.1004 | 0.2190 | 0.4328 | 0.0005 | 0.725 |
| 59 | 14.24 | 0.1099 | 0.2365 | 0.4673 | 0.0061 | 0.656 |
| 60 | 14.34 | 0.1183 | 0.2525 | 0.5004 | 0.0030 | 0.623 |
| 61 | 15.17 | 0.1068 | 0.2398 | 0.4864 | 0.0197 | 0.613 |
| 62 | 15.27 | 0.1413 | 0.2789 | 0.5412 | 0.0020 | 0.567 |
| 63 | 15.51 | 0.0986 | 0.2056 | 0.4077 | 0.0015 | 0.769 |
| 64 | 15.81 | 0.1246 | 0.2493 | 0.4843 | 0.0013 | 0.635 |
| 65 | 15.93 | 0.1001 | 0.2068 | 0.4071 | 0.0029 | 0.759 |
| 66 | 16.15 | 0.0762 | 0.1438 | 0.2719 | 0.0015 | 1.10 |
| 67 | 16.25 | 0.1576 | 0.3053 | 0.5854 | 0.0203 | 0.489 |
| 68 | 16.27 | 0.0848 | 0.1655 | 0.3176 | 0.0063 | 0.927 |
| 69 | 16.47 | 0.0846 | 0.1599 | 0.3064 | 0.0032 | 0.976 |
| 70 | 16.50 | 0.0727 | 0.1448 | 0.2826 | 0.0046 | 1.07 |
| 71 | 16.84 | 0.0905 | 0.1764 | 0.3482 | 0.0031 | 0.887 |
| 72 | 17.03 | 0.0428 | 0.0929 | 0.1910 | 0.0003 | 1.71 |
| 73 | 17.37 | 0.0727 | 0.1510 | 0.3119 | 0.0002 | 1.05 |
| 74 | 17.56 | 0.0753 | 0.1652 | 0.3445 | 0.0009 | 0.958 |
| 75 | 17.91 | 0.0634 | 0.1348 | 0.2790 | 0.0013 | 1.17 |
| 76 | 17.96 | 0.0673 | 0.1393 | 0.2817 | 0.0019 | 1.13 |
| 77 | 18.14 | 0.0630 | 0.1349 | 0.2767 | 0.0045 | 1.14 |
| 78 | 18.39 | 0.0904 | 0.1916 | 0.3924 | 0.0017 | 0.823 |
| 79 | 19.80 | 0.0820 | 0.1594 | 0.3145 | 0.0041 | 0.973 |
| 80 | 20.07 | 0.1537 | 0.2754 | 0.5201 | 0.0028 | 0.572 |
| 81 | 20.32 | 0.1288 | 0.2410 | 0.4653 | 0.0027 | 0.653 |
| 82 | 20.70 | 0.1520 | 0.2725 | 0.5242 | 0.0030 | 0.578 |
| 83 | 20.76 | 0.1508 | 0.2727 | 0.5255 | 0.0029 | 0.578 |
| 84 | 20.96 | 0.1579 | 0.2834 | 0.5438 | 0.0029 | 0.556 |
| 85 | 24.47 | 0.1875 | 0.3081 | 0.5572 | 0.0001 | 0.516 |
| 86 | 24.91 | 0.1694 | 0.2746 | 0.4951 | 0.0000 | 0.580 |
| 87 | 25.81 | 0.1457 | 0.2458 | 0.4544 | 0.0057 | 0.633 |
| 88 | 26.23 | 0.1770 | 0.2829 | 0.5107 | 0.0042 | 0.554 |
| 89 | 27.32 | 0.2335 | 0.3335 | 0.5696 | 0.0099 | 0.463 |
| 90 | 27.56 | 0.2063 | 0.2906 | 0.4926 | 0.0062 | 0.536 |
| 91 | 27.80 | 0.1689 | 0.2506 | 0.4361 | 0.0054 | 0.622 |
| 92 | 28.88 | 0.1509 | 0.2275 | 0.3937 | 0.0068 | 0.679 |
| 93 | 30.06 | 0.1844 | 0.2527 | 0.4203 | 0.0262 | 0.571 |
| 94 | 30.19 | 0.1934 | 0.2611 | 0.4303 | 0.0153 | 0.576 |
| 95 | 30.62 | 0.1776 | 0.2427 | 0.4015 | 0.0028 | 0.648 |
| 96 | 32.00 | 0.2719 | 0.3871 | 0.6449 | 0.0006 | 0.410 |
| 97 | 32.68 | 0.0529 | 0.0786 | 0.1350 | 0.0021 | 1.97 |
| 98 | 32.90 | 0.0583 | 0.0823 | 0.1379 | 0.0027 | 1.87 |
| 99 | 33.35 | 0.0813 | 0.1125 | 0.1864 | 0.0071 | 1.33 |
| 100 | 33.69 | 0.1415 | 0.1950 | 0.3242 | 0.0072 | 0.787 |
| 101 | 34.50 | 0.1479 | 0.2333 | 0.4132 | 0.0130 | 0.646 |
| 102 | 35.33 | 0.1726 | 0.2402 | 0.3950 | 0.0044 | 0.651 |
| 103 | 37.51 | 0.1860 | 0.2245 | 0.3366 | 0.0372 | 0.608 |
| 104 | 37.56 | 0.1312 | 0.1675 | 0.2583 | 0.0200 | 0.849 |
| 105 | 37.89 | 0.0896 | 0.1185 | 0.1855 | 0.0437 | 0.981 |
| 106 | 37.92 | 0.1400 | 0.1724 | 0.2608 | 0.0196 | 0.829 |
| 107 | 38.88 | 0.0964 | 0.1529 | 0.2570 | 0.0007 | 1.04 |
| 108 | 39.35 | 0.0970 | 0.1531 | 0.2567 | 0.0354 | 0.844 |

Over the whole mesh at 300 K, with the branches numbered by frequency and the means weighted by heat capacity:

| Branch | Mean THz | Heat capacity (kJ/(m³ K)) | Mean speed (km/s) | Mean width (THz) | Particle conductivity (mW/(m K)) |
| --- | --- | --- | --- | --- | --- |
| 1 | 2.21 | 34.2 | 2.721 | 0.0263 | 1271.1 |
| 2 | 2.47 | 34.1 | 2.762 | 0.0210 | 1567.7 |
| 3 | 3.03 | 33.9 | 2.584 | 0.0255 | 1353.3 |
| 4 | 3.48 | 33.9 | 1.828 | 0.0380 | 246.3 |
| 5 | 3.72 | 33.8 | 1.490 | 0.0493 | 142.7 |
| 6 | 3.97 | 33.7 | 1.459 | 0.0562 | 120.5 |
| 7 | 4.16 | 33.6 | 1.356 | 0.0671 | 80.2 |
| 8 | 4.36 | 33.5 | 1.115 | 0.0688 | 51.1 |
| 9 | 4.62 | 33.3 | 0.895 | 0.0574 | 34.5 |
| 10 | 4.76 | 33.2 | 0.856 | 0.0616 | 34.1 |
| 11 | 4.93 | 33.1 | 0.861 | 0.0661 | 26.9 |
| 12 | 5.12 | 33.0 | 0.856 | 0.0590 | 31.0 |
| 13 | 5.26 | 32.9 | 0.902 | 0.0570 | 32.5 |
| 14 | 5.41 | 32.7 | 0.718 | 0.0519 | 21.9 |
| 15 | 5.52 | 32.7 | 0.665 | 0.0515 | 20.3 |
| 16 | 5.64 | 32.6 | 0.763 | 0.0566 | 21.2 |
| 17 | 5.77 | 32.5 | 0.854 | 0.0633 | 27.8 |
| 18 | 5.96 | 32.3 | 0.949 | 0.0642 | 33.3 |
| 19 | 6.16 | 32.1 | 0.955 | 0.0738 | 27.1 |
| 20 | 6.37 | 32.0 | 0.950 | 0.0774 | 26.4 |
| 21 | 6.51 | 31.9 | 0.934 | 0.0867 | 25.2 |
| 22 | 6.66 | 31.7 | 0.888 | 0.0908 | 21.1 |
| 23 | 6.86 | 31.5 | 0.855 | 0.0817 | 20.1 |
| 24 | 7.01 | 31.4 | 0.780 | 0.0930 | 15.3 |
| 25 | 7.18 | 31.3 | 0.901 | 0.1004 | 18.5 |
| 26 | 7.35 | 31.1 | 0.829 | 0.1009 | 15.0 |
| 27 | 7.48 | 31.0 | 0.718 | 0.1044 | 10.5 |
| 28 | 7.62 | 30.8 | 0.827 | 0.1000 | 14.6 |
| 29 | 7.77 | 30.7 | 0.777 | 0.1137 | 11.4 |
| 30 | 7.93 | 30.5 | 0.814 | 0.1156 | 11.8 |
| 31 | 8.08 | 30.4 | 0.837 | 0.1254 | 11.9 |
| 32 | 8.25 | 30.2 | 0.918 | 0.1100 | 15.8 |
| 33 | 8.41 | 30.0 | 0.759 | 0.1158 | 10.4 |
| 34 | 8.57 | 29.9 | 0.774 | 0.1298 | 9.3 |
| 35 | 8.73 | 29.7 | 0.812 | 0.1321 | 9.7 |
| 36 | 8.89 | 29.5 | 0.786 | 0.1482 | 8.6 |
| 37 | 9.06 | 29.3 | 0.800 | 0.1446 | 9.3 |
| 38 | 9.22 | 29.2 | 0.790 | 0.1312 | 10.0 |
| 39 | 9.40 | 29.0 | 0.789 | 0.1412 | 8.3 |
| 40 | 9.53 | 28.8 | 0.659 | 0.1329 | 6.6 |
| 41 | 9.68 | 28.6 | 0.718 | 0.1316 | 7.6 |
| 42 | 9.82 | 28.5 | 0.708 | 0.1392 | 6.9 |
| 43 | 9.98 | 28.3 | 0.743 | 0.1436 | 7.5 |
| 44 | 10.25 | 28.0 | 0.718 | 0.1629 | 6.1 |
| 45 | 10.45 | 27.7 | 0.790 | 0.1385 | 8.6 |
| 46 | 10.66 | 27.5 | 0.713 | 0.1406 | 6.8 |
| 47 | 10.85 | 27.3 | 0.719 | 0.1417 | 6.6 |
| 48 | 11.06 | 27.0 | 0.870 | 0.1531 | 11.2 |
| 49 | 11.39 | 26.6 | 0.999 | 0.1576 | 11.7 |
| 50 | 11.74 | 26.2 | 0.610 | 0.2204 | 2.9 |
| 51 | 12.08 | 25.8 | 0.533 | 0.2393 | 1.9 |
| 52 | 12.27 | 25.5 | 0.474 | 0.2534 | 1.6 |
| 53 | 13.04 | 24.5 | 0.555 | 0.2914 | 1.9 |
| 54 | 13.24 | 24.3 | 0.667 | 0.3083 | 2.4 |
| 55 | 13.66 | 23.7 | 0.486 | 0.2333 | 1.6 |
| 56 | 13.87 | 23.5 | 0.438 | 0.2440 | 1.2 |
| 57 | 13.99 | 23.3 | 0.510 | 0.2492 | 1.6 |
| 58 | 14.19 | 23.1 | 0.534 | 0.2625 | 1.6 |
| 59 | 14.37 | 22.8 | 0.613 | 0.2687 | 2.0 |
| 60 | 14.57 | 22.6 | 0.561 | 0.2763 | 1.8 |
| 61 | 14.98 | 22.0 | 0.777 | 0.2500 | 3.3 |
| 62 | 15.28 | 21.7 | 0.636 | 0.2762 | 2.0 |
| 63 | 15.57 | 21.3 | 0.452 | 0.2307 | 1.2 |
| 64 | 15.71 | 21.1 | 0.319 | 0.2121 | 0.7 |
| 65 | 15.98 | 20.8 | 0.398 | 0.1875 | 1.0 |
| 66 | 16.21 | 20.5 | 0.357 | 0.1895 | 0.9 |
| 67 | 16.31 | 20.3 | 0.408 | 0.1917 | 1.2 |
| 68 | 16.41 | 20.2 | 0.354 | 0.1846 | 0.9 |
| 69 | 16.50 | 20.1 | 0.330 | 0.1892 | 0.7 |
| 70 | 16.62 | 19.9 | 0.458 | 0.1705 | 1.6 |
| 71 | 16.87 | 19.6 | 0.571 | 0.1914 | 2.4 |
| 72 | 17.22 | 19.2 | 0.412 | 0.1343 | 1.6 |
| 73 | 17.47 | 18.9 | 0.661 | 0.1538 | 3.3 |
| 74 | 17.67 | 18.6 | 0.536 | 0.1546 | 2.3 |
| 75 | 17.83 | 18.4 | 0.660 | 0.1570 | 3.5 |
| 76 | 18.00 | 18.2 | 0.579 | 0.1552 | 2.6 |
| 77 | 18.17 | 18.0 | 0.662 | 0.1597 | 3.3 |
| 78 | 18.35 | 17.8 | 0.438 | 0.1715 | 1.3 |
| 79 | 19.84 | 16.0 | 0.691 | 0.1763 | 2.8 |
| 80 | 20.12 | 15.7 | 0.968 | 0.2397 | 4.3 |
| 81 | 20.38 | 15.4 | 0.850 | 0.2553 | 2.9 |
| 82 | 20.72 | 15.0 | 0.598 | 0.2665 | 1.3 |
| 83 | 20.91 | 14.8 | 0.592 | 0.2701 | 1.3 |
| 84 | 21.12 | 14.5 | 0.590 | 0.3041 | 1.5 |
| 85 | 24.62 | 10.9 | 0.656 | 0.2998 | 1.0 |
| 86 | 25.35 | 10.3 | 1.266 | 0.2574 | 5.1 |
| 87 | 26.01 | 9.7 | 1.034 | 0.2774 | 2.6 |
| 88 | 26.59 | 9.2 | 1.246 | 0.2870 | 5.0 |
| 89 | 27.22 | 8.7 | 1.030 | 0.2865 | 2.1 |
| 90 | 27.70 | 8.3 | 1.126 | 0.2756 | 2.6 |
| 91 | 28.15 | 8.0 | 0.946 | 0.3152 | 1.6 |
| 92 | 28.83 | 7.5 | 1.195 | 0.2671 | 2.6 |
| 93 | 30.12 | 6.6 | 0.484 | 0.2774 | 0.4 |
| 94 | 30.44 | 6.4 | 0.824 | 0.2531 | 1.5 |
| 95 | 31.00 | 6.1 | 1.074 | 0.2103 | 2.5 |
| 96 | 31.60 | 5.8 | 0.945 | 0.2592 | 1.2 |
| 97 | 32.78 | 5.1 | 0.730 | 0.1113 | 1.9 |
| 98 | 33.22 | 4.9 | 1.378 | 0.1311 | 4.6 |
| 99 | 33.78 | 4.6 | 0.933 | 0.1837 | 1.8 |
| 100 | 34.06 | 4.5 | 1.166 | 0.1921 | 3.2 |
| 101 | 34.68 | 4.2 | 1.147 | 0.2536 | 2.0 |
| 102 | 35.22 | 4.0 | 1.088 | 0.2472 | 1.1 |
| 103 | 37.51 | 3.1 | 0.453 | 0.2036 | 0.2 |
| 104 | 37.73 | 3.0 | 0.493 | 0.1755 | 0.4 |
| 105 | 37.93 | 3.0 | 0.563 | 0.1655 | 0.5 |
| 106 | 38.42 | 2.8 | 1.259 | 0.1378 | 3.4 |
| 107 | 39.21 | 2.6 | 0.860 | 0.1624 | 1.3 |
| 108 | 39.43 | 2.5 | 0.621 | 0.2018 | 0.8 |

The heat capacity comes to 2.38 MJ/(m³ K), and the last column to 5.62 W/(m K). The mean mode moves at 0.87 km/s and has a width of 0.14 THz, against a mean spacing between branches of 40.18/108 = 0.37 THz. Weighted by the particle conductivity, the median speed is 3.97 km/s, the median lifetime 12 ps and the median mean free path 49 nm.

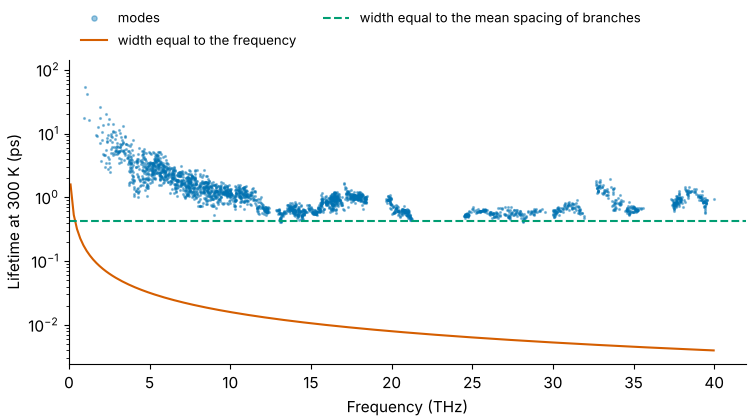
The lifetimes at 300 K of 2,500 modes of F1, picked at random from the mesh's distinct wave vectors. Modes below the dashed line overlap their neighbours, as do some above it where branches crowd. Below the solid line a mode would hardly oscillate, and none of those drawn lies there.

### The conductivity

Conductivities are in W/(m K). x, y and z are the Cartesian axes in which the conventional cell's unit vectors are a = (1.000, 0.000, 0.000), b = (−0.473, 0.881, 0.000), c = (−0.021, −0.488, 0.873).

| T (K) | xx | yy | zz | yz | xz | xy | Mean as particles | Mean between branches | Mean in total | Width ÷ frequency, capped at 100%, mean by heat capacity |
| --- | --- | --- | --- | --- | --- | --- | --- | --- | --- | --- |
| 50 | 164.135 | 86.151 | 151.679 | 28.691 | 11.224 | −26.348 | 133.979 | 0.009 | 133.988 | 0.1% |
| 100 | 32.511 | 18.064 | 33.024 | 6.906 | 2.365 | −5.021 | 27.770 | 0.097 | 27.866 | 0.3% |
| 150 | 16.194 | 9.323 | 17.059 | 3.644 | 1.199 | −2.477 | 13.971 | 0.221 | 14.192 | 0.6% |
| 200 | 10.817 | 6.396 | 11.608 | 2.480 | 0.803 | −1.650 | 9.271 | 0.336 | 9.607 | 0.8% |
| 300 | 6.797 | 4.183 | 7.419 | 1.558 | 0.491 | −1.031 | 5.624 | 0.508 | 6.133 | 1.3% |
| 400 | 5.190 | 3.292 | 5.702 | 1.168 | 0.360 | −0.782 | 4.102 | 0.626 | 4.728 | 1.7% |
| 500 | 4.324 | 2.809 | 4.763 | 0.952 | 0.290 | −0.648 | 3.255 | 0.710 | 3.965 | 2.1% |
| 600 | 3.778 | 2.501 | 4.163 | 0.812 | 0.246 | −0.563 | 2.709 | 0.772 | 3.481 | 2.5% |
| 750 | 3.249 | 2.200 | 3.577 | 0.675 | 0.204 | −0.481 | 2.170 | 0.839 | 3.009 | 3.1% |
| 900 | 2.904 | 2.002 | 3.191 | 0.584 | 0.178 | −0.427 | 1.812 | 0.887 | 2.699 | 3.7% |

At 300 K the principal values are 3.19, 7.15 and 8.05, and the terms between branches give 8% of the mean. From 300 to 600 K the mean goes as T to the power −0.82, where particles with a classical heat capacity would give −1. The value at 50 K hangs on few modes, and is the least sure.

With the heat capacity C, the mean conductivity gives the diffusivity κ/C, which sets how fast a change of temperature spreads, and the effusivity √(κC), which sets how much heat a surface takes up.

| T (K) | κ (W/(m K)) | C (MJ/(m³ K)) | Diffusivity (mm²/s) | Effusivity (W √s/(m² K)) |
| --- | --- | --- | --- | --- |
| 100 | 27.9 | 0.794 | 35.1 | 4700 |
| 300 | 6.13 | 2.38 | 2.58 | 3820 |
| 600 | 3.48 | 3.21 | 1.08 | 3340 |

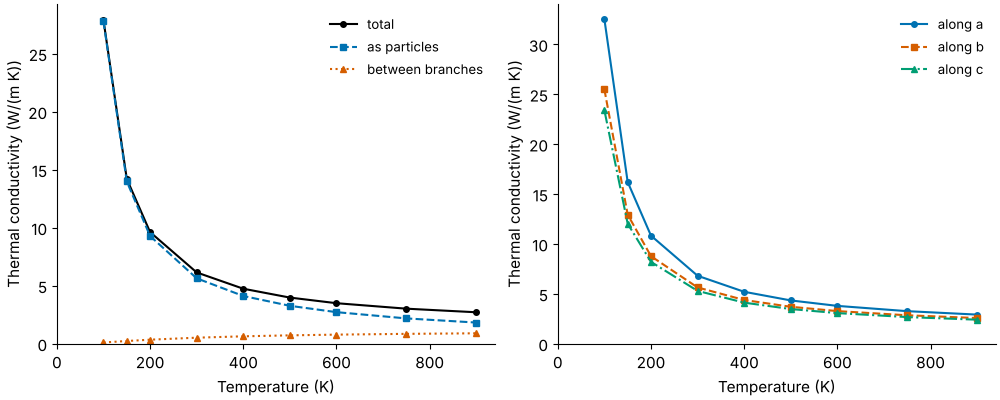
The lattice's thermal conductivity of F1, from the first run (on a mesh, with Lorentzian lines), as the mean over directions with its two parts (left), and in total along the conventional cell's axes (right).

### Which phonons carry it

| Frequency (THz) | Particle conductivity at 300 K (mW/(m K)) |
| --- | --- |
| 0.00 to 2.00 | 2323.5 |
| 2.00 to 4.00 | 2335.3 |
| 4.00 to 6.00 | 448.2 |
| 6.00 to 8.01 | 226.6 |
| 8.01 to 10.01 | 118.4 |
| 10.01 to 12.01 | 57.3 |
| 12.01 to 14.01 | 11.3 |
| 14.01 to 16.01 | 13.9 |
| 16.01 to 18.01 | 19.7 |
| 18.01 to 20.02 | 10.5 |
| 20.02 to 22.02 | 9.9 |
| 22.02 to 24.02 | 0.0 |
| 24.02 to 26.02 | 7.1 |
| 26.02 to 28.02 | 11.6 |
| 28.02 to 30.02 | 3.9 |
| 30.02 to 32.03 | 5.6 |
| 32.03 to 34.03 | 8.8 |
| 34.03 to 36.03 | 5.9 |
| 36.03 to 38.03 | 0.9 |
| 38.03 to 40.03 | 5.7 |

| Mean free path up to (nm) | Share of the particle conductivity |
| --- | --- |
| 0.48 | 0.5% |
| 0.96 | 2.2% |
| 1.9 | 6.2% |
| 3.9 | 11.8% |
| 7.7 | 18.0% |
| 15 | 27.7% |
| 31 | 39.3% |
| 62 | 57.5% |
| 124 | 74.3% |
| 247 | 92.1% |

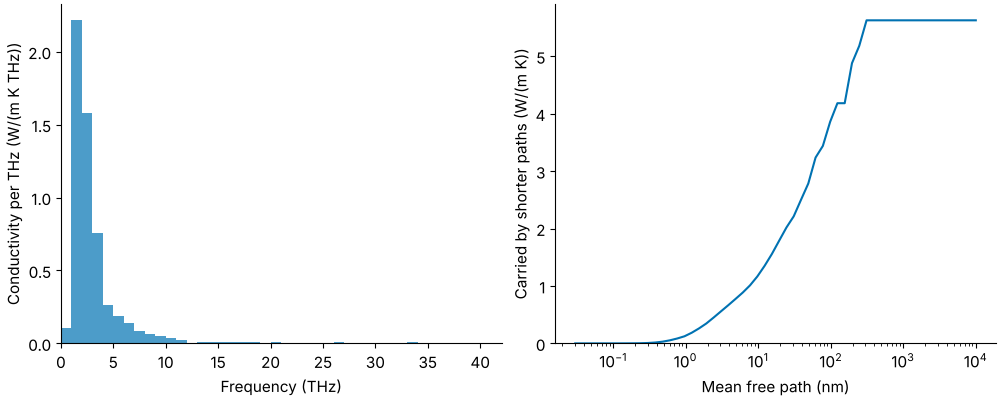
Which phonons of F1 carry the particle part of the conductivity at 300 K, by frequency (left) and accumulated over mean free path (right). Half of it comes from under 2.2 THz, and half from paths shorter than 49 nm.

Walls a distance L apart add a rate of about v/L to each mode. This is the mean conductivity with them, taking the terms between branches as unchanged, beside that of an isotopically pure crystal.

| T (K) | Large crystal | L = 10 nm | L = 30 nm | L = 100 nm | L = 1,000 nm | No isotopes |
| --- | --- | --- | --- | --- | --- | --- |
| 100 | 27.9 | 2.00 | 4.17 | 8.19 | 19.3 | 28.5 |
| 300 | 6.13 | 2.10 | 3.03 | 4.18 | 5.73 | 6.17 |
| 600 | 3.48 | 1.92 | 2.41 | 2.91 | 3.39 | 3.49 |

### Convergence

At 300 K, as means over directions in W/(m K):

| Run | Wave vectors | Range of the constants (Å) | As particles | Between branches | Total |
| --- | --- | --- | --- | --- | --- |
| Main | 150 | 4.90 | 5.624 | 0.508 | 6.133 |
| Coarser mesh | 64 | 4.90 | 5.017 | 0.566 | 5.582 |
| Coarser mesh and shorter range | 64 | 4.01 | 4.333 | 0.574 | 4.907 |

The bar below also uses the test against r²SCAN+rVV10 that was made for the thermal expansion, in which the potential's harmonic forces were 1.01 times DFT's, and its anharmonic ones 1.00 times.

The runs' differences give an error bar on the mean at 300 K. Where the finer mesh gives more, what a mesh misses is taken to go as its spacing. The particle part goes as the harmonic constants to the power 3.5, over the square of the cubic ones, and the coherence roughly as the root of the harmonic ones. Scaling each set to match DFT's forces gives the last two rows.

| Source | Arithmetic | Change (W/(m K)) |
| --- | --- | --- |
| Mesh, carried on to an endless one | (6.133 − 5.582)/(∛(150/64) − 1) | 1.678 |
| Range of the constants | 4.907 − 5.582 | −0.675 |
| The potential against DFT, in the particle part | 5.624 × (1.00²/1.01^3.5 − 1) | −0.192 |
| The potential against DFT, in the coherence | 0.508 × (1/√1.01 − 1) | −0.003 |

The root of the sum of their squares is 1.819 W/(m K).

A finite mesh misses the longest sound waves, and relaxation times treat collisions that keep the crystal momentum as if they resisted the flow. Both tend to make the value too low, and leaving out four-phonon scattering and defects makes it too high.

## The polymorph's values

At 300 K the mean is 6.1 ± 1.8 W/(m K). That bar is the mean's alone, and covers the mesh and the range of the third-order constants, and the potential's difference from DFT. It doesn't cover the harmonic supercell's size, four-phonon scattering, the shift of frequencies with temperature or defects, which may matter more.

At 300 K F1 conducts 6.80, 5.63 and 5.28 W/(m K) along its conventional axes a, b and c. Half of its particle part comes from mean free paths under 49 nm, and grains of 30 nm would bring the mean down to 3.03 W/(m K).

With the force constants interpolated between the supercell's own wave vectors, F1 has imaginary modes down to 0.36i THz, which are left out of any sum that meets them. At q = (−1/17, −1/17, 1/17) in the conventional cell's reciprocal axes, interpolation gives 0.36i THz, and a supercell that holds that wave vector gives 0.52 THz. So that mode is an artefact of the interpolation. False softness tends to overstate the atoms' thermal motion, and makes other values that hang on the lowest modes less sure. For Mg in F1 40% of the rms force isn't harmonic at 600 K, so that element's motion is rough from there. No separate long-range electric term is added to the phonons, so the splitting of longitudinal from transverse optical modes is missing at Γ and rough near it. The values are for a perfect crystal, and assume that the phase survives at each temperature.




Further known sources of error: the mesh of k-points or wave vectors.